# Growing a film: the amorphous limit and substrates: CsRbZn3AuH9, polymorph S15

The nominal charges in CsRbZn3AuH9 are Cs +1, Rb +1, Zn +2, Au +1 and H -1.

Five copies of S1, of 120 atoms each, were melted in the learned potential at 1600 K, which is superheated and no melting point, and held there for 8 ps. Each liquid was relaxed as it stood, and also cooled from 1200 to 320 K at 27.5 K/ps and then relaxed.

To melt it, the crystal was expanded and heated in steps. The slowest element's mean square displacement in each step, as the median of the five, and then in each held liquid over its second half:
```
1200 K  1.78 Å²
1600 K  5.32 Å²
in the liquids: 11.7 12.0 8.4 7.4 10.0 Å²
```

Energies in meV/atom at 0 K. Strongest Bragg peak (S1 has 0.44; above 0.5 not counted as a glass, a test that a recrystallised sample would pass here). Share of the nominal anions bonded to another one.
```
melt  quench   E - E(S1)  V/V(S1)  Bragg peak  paired anions
   1  at once      +56.4     1.05        0.11           0.33
   2  at once      +56.3     1.05        0.16           0.33
   3  at once      +65.0     1.04        0.13           0.33
   4  at once      +69.0     1.08        0.14           0.36
   5  at once      +65.6     1.11        0.22           0.33
   1  cooled       +38.0     1.15        0.13           0.33
   2  cooled       +36.2     1.15        0.16           0.33
   3  cooled       +27.5     1.19        0.10           0.33
   4  cooled       +30.8     1.16        0.13           0.36
   5  cooled       +36.2     1.14        0.15           0.33
at once: 5 glasses, lowest +56.3, mean +62.5, standard deviation 5.8
cooled: 5 glasses, lowest +27.5, mean +33.7, standard deviation 4.4
```

The samples are small and were cooled in picoseconds, so a real amorphous film would lie lower, and the limit is an upper bound. The standard deviation is between melts, and leaves out the error of the potential. Only lattices were compared, with nothing calculated of the interface or of reactions at it. Matches in large cells often arise by chance.

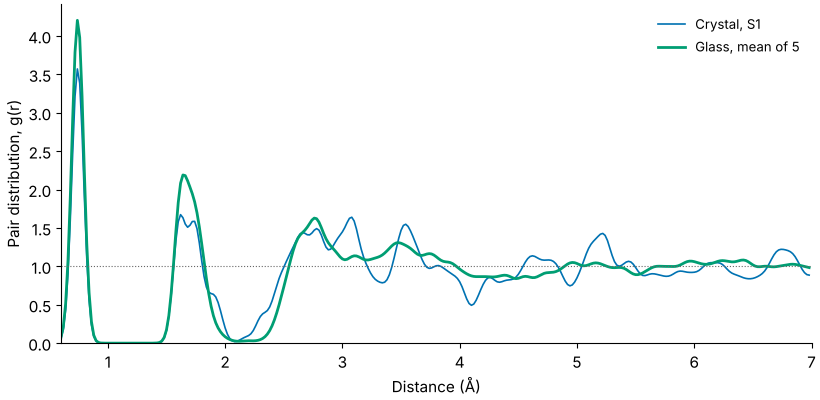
The pair distribution of all atoms in S1 and in the cooled glasses, broadened by 0.05 Å.

Each close polymorph's matches follow. Planes are indexed in the conventional cell on the first line, and a positive strain stretches the film.

```
S15: P1, a b c 7.076 7.803 17.865, angles 91.6 97.6 93.1, from DFT
substrate  face        film plane  cells, film:substrate  area (Å²)  film's strains (%)
Cu         (1 1 1)     (0 0 1)                      2:20      109.8  +1.63 -2.02
substrates that match: 1 of 29
```

```
S67: P1, a b c 10.014 10.086 10.700, angles 96.4 108.2 107.1, from DFT
substrate  face        film plane  cells, film:substrate  area (Å²)  film's strains (%)
Cu         (1 1 1)     (1 0 0)                      1:20      109.8  +2.57 -0.18
InP        (1 1 0)     (0 0 1)                       1:4       98.0  +2.99 -1.40
Pt         (1 1 1)     (1 0 -1)                     1:17      113.6  -0.23 -1.26
substrates that match: 3 of 29
```

```
S34: P1, a b c 7.029 7.819 9.357, angles 86.9 74.4 87.3, from DFT
substrate  face        film plane  cells, film:substrate  area (Å²)  film's strains (%)
Cu         (1 1 1)     (0 0 1)                      2:20      109.8  +2.03 -1.98
substrates that match: 1 of 29
```

```
S36: P1, a b c 10.075 10.238 10.802, angles 95.6 108.5 109.7, from DFT
substrate  face        film plane  cells, film:substrate  area (Å²)  film's strains (%)
InP        (1 1 0)     (0 0 1)                       1:4       98.0  +1.34 -0.42
MgO        (1 1 0)     (0 0 1)                       1:8       99.2  +1.93 +0.16
Cu         (1 1 1)     (1 0 0)                      1:20      109.8  +1.74 -1.95
Pt         (1 1 1)     (1 0 -1)                     1:17      113.6  -0.14 -2.29
substrates that match: 4 of 29
```

```
S148: P1, a b c 7.145 7.837 9.185, angles 87.0 73.9 87.0, from DFT
substrate  face        film plane  cells, film:substrate  area (Å²)  film's strains (%)
Cu         (1 1 1)     (0 0 1)                      2:20      109.8  +1.16 -2.94
substrates that match: 1 of 29
```

```
F1: P1, a b c 8.008 10.812 11.564, angles 73.3 84.5 79.2, from DFT, at this ordering's positions with shared sites taken as one
substrate  face        film plane  cells, film:substrate  area (Å²)  film's strains (%)
Ge         (1 1 1)     (0 0 1)                       1:6       83.1  -0.14 -2.19
GaAs       (1 1 1)     (0 0 1)                       1:6       82.9  -0.22 -2.27
substrates that match: 2 of 29
```

```
S7: P1, a b c 8.080 10.547 12.005, angles 75.7 82.7 74.8, from DFT
substrates that match: 0 of 29
```

```
S204: P1, a b c 7.421 7.858 8.915, angles 87.4 78.7 80.0, from DFT
substrate  face        film plane  cells, film:substrate  area (Å²)  film's strains (%)
MgO        (1 1 0)     (1 1 0)                       1:7       86.8  +0.38 -0.77
Au         (1 1 1)     (1 0 1)                      1:11       80.2  +1.24 -2.91
substrates that match: 2 of 29
```

```
S11: P1, a b c 8.052 10.618 11.942, angles 74.8 83.1 75.9, from DFT
substrate  face        film plane  cells, film:substrate  area (Å²)  film's strains (%)
GaAs       (1 1 1)     (0 0 1)                       1:6       82.9  +2.90 -2.82
Ge         (1 1 1)     (0 0 1)                       1:6       83.1  +2.99 -2.74
substrates that match: 2 of 29
```

```
S201: P-1, a b c 8.938 9.831 11.684, angles 93.8 98.5 96.5, from DFT
substrate  face        film plane  cells, film:substrate  area (Å²)  film's strains (%)
MgO        (1 1 0)     (0 0 1)                       1:7       86.8  +0.41 -1.03
substrates that match: 1 of 29
```

```
S32: P1, a b c 8.140 10.642 11.729, angles 73.2 84.4 78.2, from DFT
substrate  face        film plane  cells, film:substrate  area (Å²)  film's strains (%)
Ge         (1 1 1)     (0 0 1)                       1:6       83.1  -0.05 -2.01
GaAs       (1 1 1)     (0 0 1)                       1:6       82.9  -0.13 -2.09
Au         (1 1 1)     (1 0 0)                      1:16      116.6  -0.49 -1.91
substrates that match: 3 of 29
```

```
S20: P1, a b c 8.106 9.127 13.306, angles 84.0 86.9 75.5, from DFT
substrates that match: 0 of 29
```

```
S12: P-1, a b c 7.988 9.087 13.414, angles 84.2 85.0 74.5, from DFT
substrates that match: 0 of 29
```

```
S19: P1, a b c 8.075 9.134 13.347, angles 83.6 85.9 74.8, from DFT
substrate  face        film plane  cells, film:substrate  area (Å²)  film's strains (%)
Al2O3      (1 1 -2 0)  (0 0 1)                       1:2       71.1  +2.57 -2.66
substrates that match: 1 of 29
```

Those substrates' conventional cells, in Å, as relaxed in r²SCAN+rVV10:
```
Cu       Fm-3m     3.561 3.561 3.561
InP      F-43m     5.887 5.887 5.887
Pt       Fm-3m     3.929 3.929 3.929
MgO      Fm-3m     4.187 4.187 4.187
Ge       Fd-3m     5.654 5.654 5.654
GaAs     F-43m     5.649 5.649 5.649
Au       Fm-3m     4.103 4.103 4.103
Al2O3    R-3c      4.750 4.750 12.962
```
